# Inelastic neutron scattering: Ga3CoCl6, polymorph F2

The nominal charges in Ga3CoCl6 are Ga +1, Co +3 and Cl -1.

The phonons here are calculated in the learned interatomic potential that was used for the structure search.

A neutron that creates a phonon loses that phonon's energy, so the scattering at each momentum transfer Q maps the spectrum. For one mode of angular frequency ω and eigenvector e, the strength is |Σ b·exp(−Q·U·Q/2)·(Q·e)/√m|²·(n + 1)·ħ/(2ω). Σ runs over the primitive cell's N atoms, b is the natural element's coherent scattering length in pymatgen's table, U the atom's mean square displacement, m its mass and n the mode's occupation. The dynamical matrix is taken at Q with the atoms' positions in its phases, so e already holds the phase factor through which the atoms interfere. S(Q, E) is the sum of the strengths in an energy bin, averaged over the directions of Q, and divided by N and by the bin's width. Modes under 0.1 THz are left out.

Polymorph F2's values are those of ordering F2-1 (P1, 40 atoms) alone. It stands for 100% of the weight at 300 K, which is its own and that of any other orderings that weren't calculated and are assigned to it. It is periodic, so disorder among the sites isn't included.

## Polymorph F2

The phonons are the learned potential's, from a supercell of 1840 atoms. In each of 40 shells of Q, 0.25 1/Å thick, 100 vectors were drawn at random. The table gives S(Q, E) in thousandths of fm² per meV and atom, averaged over ranges of Q in 1/Å. Empty rows are skipped. Below the optical modes the scattering comes from few of the vectors, and is the least sure. Warming fills the low modes, but its thermal factor also weakens every one-phonon line, so the warm spectrum can lie under the cold one at high energies.

| Energy (meV) | 20 K, Q 0 to 2 | 20 K, Q 2 to 4 | 20 K, Q 4 to 6 | 20 K, Q 6 to 8 | 20 K, Q 8 to 10 | 300 K, Q 2 to 10 |
| --- | --- | --- | --- | --- | --- | --- |
| 0.0 to 1.3 | 0.9 | 23.1 | 64.9 | 161.2 | 126.0 | 441.6 |
| 1.3 to 2.7 | 6.1 | 89.2 | 195.3 | 334.7 | 462.1 | 860.2 |
| 2.7 to 4.0 | 16.8 | 196.7 | 445.0 | 787.3 | 1127.4 | 1446.2 |
| 4.0 to 5.4 | 16.5 | 171.2 | 405.8 | 712.1 | 1029.5 | 1059.3 |
| 5.4 to 6.7 | 15.5 | 158.7 | 370.6 | 638.7 | 927.9 | 787.4 |
| 6.7 to 8.1 | 16.1 | 150.7 | 362.0 | 626.0 | 928.5 | 660.7 |
| 8.1 to 9.4 | 13.5 | 132.0 | 317.9 | 559.2 | 811.5 | 514.0 |
| 9.4 to 10.7 | 13.8 | 126.2 | 295.2 | 534.6 | 757.4 | 433.5 |
| 10.7 to 12.1 | 13.0 | 111.4 | 266.1 | 452.7 | 672.8 | 351.3 |
| 12.1 to 13.4 | 13.0 | 106.6 | 255.0 | 433.6 | 645.6 | 314.4 |
| 13.4 to 14.8 | 13.7 | 101.1 | 245.1 | 432.0 | 614.6 | 282.2 |
| 14.8 to 16.1 | 9.3 | 74.5 | 179.7 | 315.3 | 451.0 | 197.2 |
| 16.1 to 17.5 | 7.6 | 57.5 | 142.0 | 240.7 | 354.7 | 146.9 |
| 17.5 to 18.8 | 7.6 | 58.0 | 138.6 | 242.6 | 361.7 | 135.5 |
| 18.8 to 20.1 | 5.4 | 40.8 | 101.0 | 181.9 | 263.8 | 102.4 |
| 20.1 to 21.5 | 5.4 | 41.0 | 96.8 | 174.5 | 263.4 | 96.5 |
| 21.5 to 22.8 | 4.9 | 36.3 | 87.8 | 153.9 | 228.3 | 88.2 |
| 22.8 to 24.2 | 5.7 | 35.8 | 88.9 | 162.1 | 249.0 | 89.7 |
| 24.2 to 25.5 | 2.5 | 17.9 | 46.1 | 84.1 | 118.3 | 46.2 |
| 25.5 to 26.9 | 3.6 | 22.0 | 58.7 | 104.6 | 146.9 | 56.9 |
| 26.9 to 28.2 | 3.7 | 22.5 | 58.7 | 110.5 | 150.4 | 51.2 |
| 28.2 to 29.5 | 4.2 | 25.0 | 62.9 | 114.8 | 164.5 | 58.0 |
| 29.5 to 30.9 | 4.0 | 19.6 | 53.8 | 97.2 | 131.9 | 45.4 |
| 30.9 to 32.2 | 1.2 | 5.9 | 16.4 | 31.5 | 41.7 | 14.3 |
| 32.2 to 33.6 | 3.2 | 16.6 | 47.6 | 83.4 | 123.3 | 40.0 |
| 33.6 to 34.9 | 3.1 | 16.1 | 45.4 | 82.5 | 109.3 | 36.2 |
| 34.9 to 36.3 | 3.3 | 17.8 | 49.2 | 86.6 | 124.9 | 39.8 |
| 36.3 to 37.6 | 3.5 | 15.3 | 44.0 | 79.0 | 111.2 | 35.6 |
| 37.6 to 38.9 | 1.9 | 8.9 | 24.5 | 40.4 | 61.9 | 18.8 |
| 38.9 to 40.3 | 2.8 | 11.9 | 34.4 | 58.7 | 85.8 | 26.4 |
| 40.3 to 41.6 | 1.6 | 7.0 | 21.0 | 37.7 | 52.1 | 15.2 |
| 41.6 to 43.0 | 1.3 | 5.9 | 16.3 | 29.6 | 40.2 | 12.3 |
| 43.0 to 44.3 | 2.6 | 11.7 | 32.5 | 58.5 | 83.4 | 20.9 |
| 44.3 to 45.7 | 2.3 | 10.0 | 31.7 | 52.5 | 70.3 | 19.1 |
| 45.7 to 47.0 | 0.3 | 1.1 | 3.8 | 6.6 | 9.3 | 2.6 |
| 47.0 to 48.3 | 1.6 | 6.2 | 18.9 | 30.4 | 42.7 | 10.7 |
| 48.3 to 49.7 | 1.3 | 4.7 | 14.8 | 24.1 | 34.1 | 7.8 |
| 49.7 to 51.0 | 0.7 | 2.6 | 8.8 | 13.5 | 18.4 | 4.4 |
| 51.0 to 52.4 | 0.2 | 0.7 | 2.3 | 3.5 | 5.2 | 1.2 |

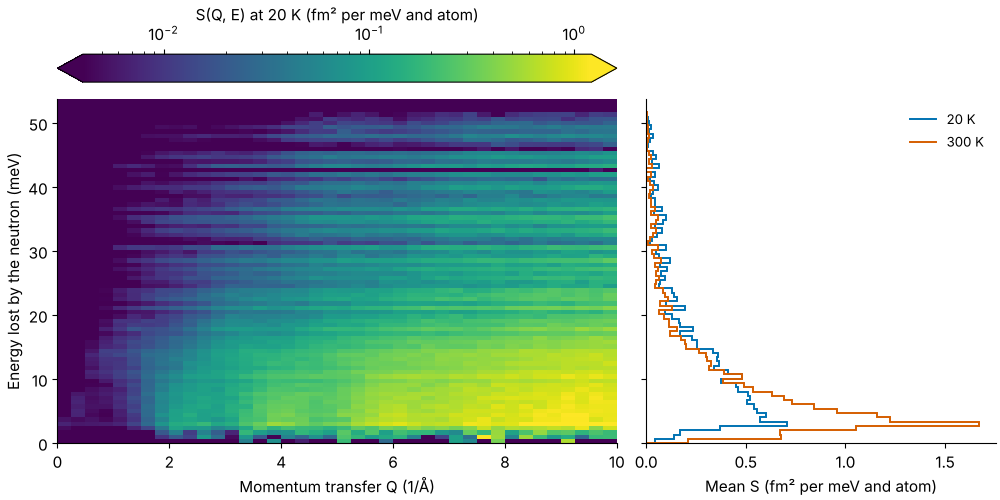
The coherent one-phonon scattering by a powder of F2 at 20 K (left, on a logarithmic scale), and its mean over Q from 2 to 10 1/Å at two temperatures (right). The speckle comes from sampling 100 vectors in each shell of Q.

These are the peaks of the mean spectrum at 20 K. A peak is a bin, 0.67 meV wide, that stands over three combined standard errors above the dip between it and any higher one. The search starts after the first bin that lies wholly above 0.1 THz, and at most the ten highest are listed.

| Energy (meV) | THz | S (fm² per meV and atom) | Standard error of S over ten batches of directions |
| --- | --- | --- | --- |
| 3.0 | 0.73 | 0.7064 | ±0.0142 |
| 10.4 | 2.52 | 0.4829 | ±0.0057 |
| 12.4 | 3.00 | 0.3654 | ±0.0027 |
| 17.8 | 4.30 | 0.2332 | ±0.0041 |
| 21.2 | 5.11 | 0.1941 | ±0.0031 |
| 22.5 | 5.44 | 0.1532 | ±0.0028 |
| 27.2 | 6.58 | 0.1029 | ±0.0013 |
| 28.5 | 6.90 | 0.1193 | ±0.0024 |
| 30.6 | 7.39 | 0.1010 | ±0.0021 |
| 35.3 | 8.52 | 0.1010 | ±0.0017 |

## Limits

As a test, six supercells were drawn from the harmonic phonons' own distribution of displacements, with zero-point motion. This is the rms force that the harmonic constants miss in them, as a share of the whole, at the first of 100, 300 and 600 K where it passes 40%. The test's supercell is smaller than the phonons', and has harmonic constants of its own. A large share need not shift an element's mean frequency much.

| T (K) | All atoms of F2 | Cl | Co | Ga |
| --- | --- | --- | --- | --- |
| 600 | 43% | 46% | 34% | 43% |

The bars cover the sampling alone. Incoherent scattering, absorption, scattering by several phonons and the modes' widths are left out, as is which Q and E an instrument can reach. In F2 43% of the rms force at 600 K isn't harmonic, so its values at that temperature and above are rough. No separate long-range electric term is added to the phonons, so the splitting of longitudinal from transverse optical modes is missing at Γ and rough near it. The potential has no spins, and magnetic scattering is left out.
